# Inelastic neutron scattering: Dy5Al2N3F12, polymorph S2

The nominal charges in Dy5Al2N3F12 are Dy +3, Al +3, N -3 and F -1.

The phonons here are calculated in the learned interatomic potential that was used for the structure search.

A neutron that creates a phonon loses that phonon's energy, so the scattering at each momentum transfer Q maps the spectrum. For one mode of angular frequency ω and eigenvector e, the strength is |Σ b·exp(−Q·U·Q/2)·(Q·e)/√m|²·(n + 1)·ħ/(2ω). Σ runs over the primitive cell's N atoms, b is the natural element's coherent scattering length in pymatgen's table, U the atom's mean square displacement, m its mass and n the mode's occupation. The dynamical matrix is taken at Q with the atoms' positions in its phases, so e already holds the phase factor through which the atoms interfere. S(Q, E) is the sum of the strengths in an energy bin, averaged over the directions of Q, and divided by N and by the bin's width. Modes under 0.1 THz are left out.

## Polymorph S2

The phonons are the learned potential's, from a supercell of 2992 atoms. In each of 40 shells of Q, 0.25 1/Å thick, 100 vectors were drawn at random. The table gives S(Q, E) in thousandths of fm² per meV and atom, averaged over ranges of Q in 1/Å. Empty rows are skipped. Below the optical modes the scattering comes from few of the vectors, and is the least sure. Warming fills the low modes, but its thermal factor also weakens every one-phonon line, so the warm spectrum can lie under the cold one at high energies.

| Energy (meV) | 20 K, Q 0 to 2 | 20 K, Q 2 to 4 | 20 K, Q 4 to 6 | 20 K, Q 6 to 8 | 20 K, Q 8 to 10 | 300 K, Q 2 to 10 |
| --- | --- | --- | --- | --- | --- | --- |
| 0.0 to 2.6 | 0.8 | 11.9 | 38.2 | 56.1 | 138.7 | 388.3 |
| 2.6 to 5.3 | 4.5 | 56.6 | 132.6 | 247.7 | 442.1 | 936.4 |
| 5.3 to 7.9 | 4.9 | 59.4 | 134.6 | 256.1 | 399.8 | 643.7 |
| 7.9 to 10.5 | 5.4 | 66.8 | 137.5 | 273.1 | 441.3 | 534.2 |
| 10.5 to 13.2 | 5.0 | 59.3 | 134.3 | 261.5 | 412.1 | 409.7 |
| 13.2 to 15.8 | 3.9 | 42.7 | 101.9 | 191.5 | 310.7 | 262.9 |
| 15.8 to 18.4 | 3.3 | 37.7 | 95.6 | 176.3 | 265.9 | 199.1 |
| 18.4 to 21.1 | 3.4 | 37.6 | 95.3 | 174.4 | 260.4 | 178.3 |
| 21.1 to 23.7 | 2.8 | 27.9 | 73.3 | 127.9 | 193.6 | 120.8 |
| 23.7 to 26.4 | 1.7 | 17.0 | 45.4 | 81.3 | 118.0 | 69.0 |
| 26.4 to 29.0 | 1.5 | 14.4 | 39.8 | 68.4 | 94.0 | 54.9 |
| 29.0 to 31.6 | 2.0 | 18.3 | 49.6 | 87.8 | 121.6 | 67.4 |
| 31.6 to 34.3 | 2.1 | 17.8 | 48.1 | 83.0 | 124.3 | 63.9 |
| 34.3 to 36.9 | 2.2 | 18.1 | 49.3 | 87.7 | 127.0 | 65.7 |
| 36.9 to 39.5 | 2.7 | 17.4 | 48.1 | 85.8 | 122.6 | 62.4 |
| 39.5 to 42.2 | 2.5 | 14.5 | 38.5 | 68.2 | 99.9 | 48.3 |
| 42.2 to 44.8 | 2.8 | 14.0 | 37.7 | 71.4 | 97.7 | 48.4 |
| 44.8 to 47.4 | 2.0 | 10.0 | 28.4 | 50.3 | 73.7 | 34.7 |
| 47.4 to 50.1 | 2.3 | 9.8 | 28.1 | 50.5 | 73.4 | 33.7 |
| 50.1 to 52.7 | 1.9 | 7.8 | 22.9 | 39.3 | 55.8 | 26.1 |
| 52.7 to 55.3 | 1.5 | 6.9 | 18.5 | 34.8 | 49.6 | 23.5 |
| 55.3 to 58.0 | 1.0 | 5.4 | 14.1 | 27.0 | 38.7 | 17.7 |
| 58.0 to 60.6 | 2.1 | 10.2 | 26.2 | 47.4 | 73.4 | 32.9 |
| 60.6 to 63.3 | 1.4 | 7.2 | 19.3 | 34.0 | 51.2 | 23.4 |
| 63.3 to 65.9 | 0.6 | 3.4 | 9.3 | 15.9 | 22.6 | 10.9 |
| 65.9 to 68.5 | 0.8 | 4.9 | 12.1 | 22.6 | 34.5 | 15.8 |
| 68.5 to 71.2 | 0.1 | 0.4 | 1.1 | 2.8 | 2.5 | 1.5 |
| 71.2 to 73.8 | 0.9 | 4.8 | 11.9 | 20.4 | 36.0 | 15.5 |
| 73.8 to 76.4 | 0.5 | 2.5 | 7.2 | 14.4 | 20.1 | 9.4 |
| 76.4 to 79.1 | 0.9 | 5.6 | 13.0 | 23.1 | 36.6 | 16.5 |
| 79.1 to 81.7 | 0.3 | 1.4 | 3.7 | 7.4 | 9.9 | 4.7 |
| 81.7 to 84.3 | 0.3 | 2.2 | 4.7 | 9.6 | 14.5 | 6.5 |
| 84.3 to 87.0 | 0.4 | 2.7 | 7.5 | 14.0 | 19.5 | 9.2 |
| 89.6 to 92.2 | 0.1 | 0.9 | 2.5 | 3.6 | 7.4 | 3.0 |
| 92.2 to 94.9 | 0.7 | 4.8 | 12.3 | 22.0 | 34.3 | 15.6 |
| 94.9 to 97.5 | 0.2 | 1.5 | 3.8 | 6.7 | 10.8 | 4.8 |
| 97.5 to 100.2 | 0.0 | 0.5 | 1.3 | 2.7 | 4.0 | 1.8 |
| 100.2 to 102.8 | 0.6 | 3.3 | 9.3 | 15.1 | 24.5 | 11.0 |
| 102.8 to 105.4 | 0.3 | 1.4 | 3.4 | 6.1 | 9.2 | 4.2 |
| 105.4 to 108.1 | 0.8 | 3.5 | 8.2 | 16.0 | 24.2 | 10.9 |
| 108.1 to 110.7 | 0.3 | 1.2 | 3.6 | 5.4 | 9.0 | 4.1 |

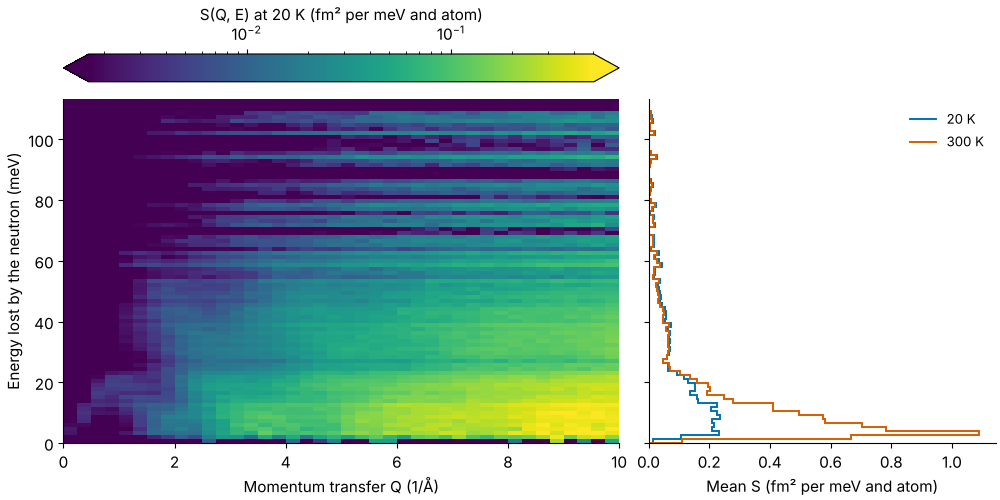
The coherent one-phonon scattering by a powder of S2 at 20 K (left, on a logarithmic scale), and its mean over Q from 2 to 10 1/Å at two temperatures (right). The speckle comes from sampling 100 vectors in each shell of Q.

These are the peaks of the mean spectrum at 20 K. A peak is a bin, 1.32 meV wide, that stands over three combined standard errors above the dip between it and any higher one. The search starts after the first bin that lies wholly above 0.1 THz, and at most the ten highest are listed.

| Energy (meV) | THz | S (fm² per meV and atom) | Standard error of S over ten batches of directions |
| --- | --- | --- | --- |
| 8.6 | 2.07 | 0.2340 | ±0.0036 |
| 12.5 | 3.03 | 0.2273 | ±0.0032 |
| 19.1 | 4.62 | 0.1539 | ±0.0015 |
| 31.0 | 7.49 | 0.0716 | ±0.0006 |
| 36.2 | 8.76 | 0.0723 | ±0.0008 |
| 38.9 | 9.40 | 0.0725 | ±0.0009 |
| 41.5 | 10.04 | 0.0564 | ±0.0005 |
| 48.1 | 11.63 | 0.0425 | ±0.0009 |
| 53.4 | 12.90 | 0.0384 | ±0.0006 |
| 58.6 | 14.18 | 0.0454 | ±0.0007 |

## Limits

The bars cover the sampling alone. Incoherent scattering, absorption, scattering by several phonons and the modes' widths are left out, as is which Q and E an instrument can reach. No separate long-range electric term is added to the phonons, so the splitting of longitudinal from transverse optical modes is missing at Γ and rough near it. Neutrons are strongly absorbed by natural Dy, and that absorption is left out.
